# Local structure and the atoms' vibrations: Eu3LuMg, polymorph F2

Eu3LuMg is treated as an alloy, with no charges.

The phonons here are calculated in the learned interatomic potential that was used for the structure search.

Total scattering and X-ray absorption fine structure see distances between atoms, blurred by vibration. Neighbours tend to move together, so the blur is less than their separate motions would give. For two atoms joined by the unit vector d, the mean square relative displacement is σ² = d·U₁·d + d·U₂·d − 2⟨(d·u₁)(d·u₂)⟩, where U is an atom's own mean square displacement and the last term is summed over all the phonons with their phases.

Polymorph F2's values are those of ordering F2-1 (Aem2, 30 atoms) alone. It stands for 100% of the weight at 300 K, which is its own and that of any other orderings that weren't calculated and are assigned to it. It is periodic, so disorder among the sites isn't included.

## Polymorph F2

The phonons are the learned potential's, from a supercell of 1200 atoms and a mesh of 16×14×2 wave vectors. Distances are those of its static structure, with no thermal expansion.

### Near contacts

Each row is a set of contacts that symmetry makes equal, in the first shell of its two elements. Two elements are listed if their shortest distance is within 1.25 times the larger of their nearest-neighbour distances. A shell ends at the widest gap in their distances that begins within 1.35 times the shortest. σ² is in Å². The last column is the share of the two atoms' separate motion at 300 K that their moving together removes.

| Pair | Length (Å) | In the primitive cell | σ² at 20 K | σ² at 100 K | σ² at 200 K | σ² at 300 K | σ² at 450 K | σ² at 600 K | Correlation |
| --- | --- | --- | --- | --- | --- | --- | --- | --- | --- |
| Mg–Mg | 3.572 | 2 | 0.0093 | 0.0142 | 0.0239 | 0.0346 | 0.0509 | 0.0675 | 6% |
| Mg–Mg | 3.573 | 2 | 0.0093 | 0.0141 | 0.0238 | 0.0343 | 0.0506 | 0.0670 | 5% |
| Mg–Mg | 3.984 | 2 | 0.0126 | 0.0238 | 0.0430 | 0.0631 | 0.0938 | 0.1246 | −10% |
| Mg–Mg | 4.042 | 2 | 0.0124 | 0.0231 | 0.0415 | 0.0610 | 0.0905 | 0.1203 | −6% |
| Mg–Mg | 4.504 | 2 | 0.0091 | 0.0129 | 0.0214 | 0.0308 | 0.0453 | 0.0599 | 16% |
| Mg–Mg | 4.505 | 2 | 0.0091 | 0.0130 | 0.0216 | 0.0310 | 0.0456 | 0.0604 | 16% |
| Eu–Mg | 3.415 | 2 | 0.0047 | 0.0066 | 0.0107 | 0.0153 | 0.0224 | 0.0296 | 53% |
| Eu–Mg | 3.415 | 2 | 0.0047 | 0.0066 | 0.0106 | 0.0151 | 0.0222 | 0.0293 | 53% |
| Eu–Mg | 3.433 | 4 | 0.0056 | 0.0081 | 0.0136 | 0.0197 | 0.0290 | 0.0384 | 58% |
| Eu–Mg | 3.433 | 4 | 0.0056 | 0.0082 | 0.0137 | 0.0198 | 0.0292 | 0.0387 | 58% |
| Eu–Mg | 3.515 | 2 | 0.0063 | 0.0097 | 0.0168 | 0.0245 | 0.0362 | 0.0480 | 52% |
| Eu–Mg | 3.524 | 2 | 0.0064 | 0.0100 | 0.0174 | 0.0253 | 0.0375 | 0.0497 | 53% |
| Eu–Mg | 3.526 | 2 | 0.0063 | 0.0099 | 0.0172 | 0.0251 | 0.0371 | 0.0492 | 50% |
| Eu–Mg | 3.529 | 4 | 0.0055 | 0.0082 | 0.0138 | 0.0199 | 0.0293 | 0.0389 | 47% |
| Eu–Mg | 3.530 | 4 | 0.0055 | 0.0083 | 0.0140 | 0.0202 | 0.0298 | 0.0395 | 47% |
| Eu–Mg | 3.536 | 2 | 0.0065 | 0.0104 | 0.0181 | 0.0264 | 0.0390 | 0.0518 | 51% |
| Eu–Mg | 3.779 | 2 | 0.0070 | 0.0128 | 0.0230 | 0.0336 | 0.0499 | 0.0663 | 25% |
| Eu–Mg | 3.781 | 2 | 0.0071 | 0.0131 | 0.0235 | 0.0344 | 0.0511 | 0.0679 | 25% |
| Lu–Mg | 3.253 | 2 | 0.0046 | 0.0061 | 0.0098 | 0.0139 | 0.0204 | 0.0269 | 51% |
| Lu–Mg | 3.254 | 2 | 0.0046 | 0.0061 | 0.0098 | 0.0140 | 0.0204 | 0.0270 | 51% |
| Lu–Mg | 3.277 | 4 | 0.0049 | 0.0067 | 0.0109 | 0.0156 | 0.0229 | 0.0303 | 50% |
| Lu–Mg | 3.277 | 4 | 0.0049 | 0.0067 | 0.0109 | 0.0155 | 0.0228 | 0.0302 | 49% |
| Lu–Mg | 3.346 | 2 | 0.0055 | 0.0079 | 0.0132 | 0.0190 | 0.0280 | 0.0371 | 47% |
| Lu–Mg | 3.346 | 2 | 0.0055 | 0.0079 | 0.0131 | 0.0189 | 0.0279 | 0.0370 | 47% |
| Lu–Mg | 3.350 | 2 | 0.0052 | 0.0077 | 0.0128 | 0.0185 | 0.0273 | 0.0361 | 47% |
| Lu–Mg | 3.350 | 2 | 0.0052 | 0.0077 | 0.0128 | 0.0185 | 0.0272 | 0.0360 | 47% |
| Eu–Eu | 3.874 | 2 | 0.0035 | 0.0081 | 0.0155 | 0.0230 | 0.0344 | 0.0457 | 43% |
| Eu–Eu | 3.875 | 2 | 0.0035 | 0.0083 | 0.0157 | 0.0234 | 0.0349 | 0.0465 | 44% |
| Eu–Eu | 3.943 | 4 | 0.0035 | 0.0083 | 0.0157 | 0.0234 | 0.0349 | 0.0465 | 41% |
| Eu–Eu | 3.945 | 4 | 0.0036 | 0.0088 | 0.0167 | 0.0249 | 0.0372 | 0.0495 | 45% |
| Eu–Eu | 3.947 | 4 | 0.0037 | 0.0090 | 0.0172 | 0.0256 | 0.0382 | 0.0508 | 46% |
| Eu–Eu | 3.949 | 4 | 0.0037 | 0.0090 | 0.0173 | 0.0257 | 0.0383 | 0.0511 | 47% |
| Eu–Eu | 3.949 | 4 | 0.0036 | 0.0087 | 0.0166 | 0.0246 | 0.0368 | 0.0490 | 43% |
| Eu–Eu | 3.950 | 4 | 0.0037 | 0.0090 | 0.0173 | 0.0257 | 0.0384 | 0.0511 | 47% |
| Eu–Eu | 3.950 | 4 | 0.0037 | 0.0090 | 0.0172 | 0.0256 | 0.0382 | 0.0509 | 46% |
| Eu–Eu | 3.966 | 2 | 0.0035 | 0.0082 | 0.0156 | 0.0232 | 0.0347 | 0.0462 | 36% |
| Eu–Eu | 3.969 | 2 | 0.0036 | 0.0085 | 0.0163 | 0.0242 | 0.0361 | 0.0481 | 38% |
| Eu–Eu | 3.985 | 2 | 0.0038 | 0.0095 | 0.0182 | 0.0271 | 0.0405 | 0.0539 | 31% |
| Eu–Eu | 3.994 | 2 | 0.0038 | 0.0094 | 0.0181 | 0.0269 | 0.0402 | 0.0536 | 41% |
| Eu–Eu | 4.003 | 2 | 0.0039 | 0.0099 | 0.0190 | 0.0283 | 0.0423 | 0.0563 | 30% |
| Eu–Eu | 4.012 | 2 | 0.0039 | 0.0098 | 0.0188 | 0.0279 | 0.0417 | 0.0556 | 41% |
| Eu–Eu | 4.012 | 2 | 0.0039 | 0.0097 | 0.0186 | 0.0277 | 0.0414 | 0.0551 | 40% |
| Eu–Eu | 4.013 | 4 | 0.0039 | 0.0098 | 0.0188 | 0.0280 | 0.0419 | 0.0558 | 41% |
| Eu–Eu | 4.013 | 4 | 0.0039 | 0.0098 | 0.0188 | 0.0280 | 0.0419 | 0.0558 | 41% |
| Eu–Eu | 4.014 | 2 | 0.0039 | 0.0098 | 0.0188 | 0.0280 | 0.0419 | 0.0557 | 41% |
| Eu–Eu | 4.015 | 2 | 0.0039 | 0.0097 | 0.0187 | 0.0278 | 0.0416 | 0.0553 | 39% |
| Eu–Eu | 4.019 | 2 | 0.0038 | 0.0096 | 0.0185 | 0.0275 | 0.0411 | 0.0548 | 39% |
| Eu–Eu | 4.022 | 2 | 0.0038 | 0.0097 | 0.0186 | 0.0276 | 0.0413 | 0.0550 | 38% |
| Eu–Eu | 4.023 | 2 | 0.0039 | 0.0101 | 0.0194 | 0.0289 | 0.0432 | 0.0575 | 29% |
| Eu–Eu | 4.027 | 2 | 0.0044 | 0.0122 | 0.0237 | 0.0353 | 0.0529 | 0.0704 | 22% |
| Eu–Eu | 4.029 | 2 | 0.0039 | 0.0100 | 0.0191 | 0.0285 | 0.0426 | 0.0567 | 40% |
| Eu–Eu | 4.030 | 2 | 0.0039 | 0.0098 | 0.0189 | 0.0281 | 0.0420 | 0.0559 | 38% |
| Eu–Eu | 4.030 | 2 | 0.0039 | 0.0099 | 0.0191 | 0.0284 | 0.0425 | 0.0566 | 39% |
| Eu–Eu | 4.031 | 2 | 0.0039 | 0.0100 | 0.0193 | 0.0287 | 0.0429 | 0.0572 | 40% |
| Eu–Eu | 4.031 | 4 | 0.0039 | 0.0100 | 0.0192 | 0.0286 | 0.0428 | 0.0570 | 40% |
| Eu–Eu | 4.031 | 2 | 0.0039 | 0.0100 | 0.0192 | 0.0285 | 0.0427 | 0.0568 | 39% |
| Eu–Eu | 4.033 | 2 | 0.0039 | 0.0099 | 0.0191 | 0.0284 | 0.0425 | 0.0565 | 38% |
| Eu–Eu | 4.037 | 2 | 0.0040 | 0.0102 | 0.0197 | 0.0293 | 0.0438 | 0.0584 | 39% |
| Eu–Eu | 4.041 | 2 | 0.0040 | 0.0102 | 0.0197 | 0.0293 | 0.0439 | 0.0584 | 26% |
| Eu–Eu | 4.079 | 2 | 0.0040 | 0.0102 | 0.0195 | 0.0291 | 0.0435 | 0.0579 | 35% |
| Eu–Eu | 4.089 | 2 | 0.0041 | 0.0107 | 0.0206 | 0.0306 | 0.0458 | 0.0610 | 36% |
| Eu–Eu | 4.156 | 2 | 0.0041 | 0.0110 | 0.0212 | 0.0316 | 0.0472 | 0.0628 | 25% |
| Eu–Eu | 4.157 | 2 | 0.0041 | 0.0107 | 0.0207 | 0.0308 | 0.0461 | 0.0614 | 23% |
| Eu–Lu | 3.727 | 2 | 0.0031 | 0.0072 | 0.0138 | 0.0204 | 0.0305 | 0.0406 | 38% |
| Eu–Lu | 3.730 | 2 | 0.0032 | 0.0074 | 0.0140 | 0.0208 | 0.0310 | 0.0413 | 39% |
| Lu–Lu | 3.379 | 4 | 0.0022 | 0.0042 | 0.0077 | 0.0114 | 0.0169 | 0.0225 | 56% |
| Lu–Lu | 3.379 | 4 | 0.0022 | 0.0042 | 0.0077 | 0.0114 | 0.0169 | 0.0225 | 56% |
| Lu–Lu | 3.386 | 2 | 0.0021 | 0.0040 | 0.0073 | 0.0108 | 0.0161 | 0.0214 | 57% |
| Lu–Lu | 3.386 | 2 | 0.0021 | 0.0040 | 0.0073 | 0.0108 | 0.0161 | 0.0214 | 57% |
| Lu–Lu | 3.392 | 2 | 0.0022 | 0.0041 | 0.0076 | 0.0112 | 0.0167 | 0.0222 | 57% |
| Lu–Lu | 3.393 | 2 | 0.0022 | 0.0041 | 0.0076 | 0.0112 | 0.0167 | 0.0222 | 57% |
| Lu–Lu | 3.503 | 2 | 0.0025 | 0.0054 | 0.0102 | 0.0151 | 0.0225 | 0.0299 | 33% |
| Lu–Lu | 3.507 | 2 | 0.0026 | 0.0055 | 0.0103 | 0.0152 | 0.0227 | 0.0302 | 42% |
| Lu–Lu | 3.507 | 2 | 0.0026 | 0.0055 | 0.0103 | 0.0152 | 0.0227 | 0.0301 | 41% |
| Lu–Lu | 3.528 | 2 | 0.0024 | 0.0049 | 0.0092 | 0.0136 | 0.0203 | 0.0270 | 52% |

Where a shell is narrow, a measurement sees its thermal σ² and the static variance of its lengths added together. By kind, and split at any gap of over 0.2 Å, these are:

| Pair | Contacts in the primitive cell | Mean length (Å) | Static variance (Å²) | Thermal σ² at 20 K (Å²) | At 300 K | Range of lengths (Å) | Range of σ² at 300 K |
| --- | --- | --- | --- | --- | --- | --- | --- |
| Mg–Mg from 3.57 Å | 4 | 3.572 | 0.0000 | 0.0093 | 0.0344 | 3.572 to 3.573 | 0.0343 to 0.0346 |
| Mg–Mg from 3.98 Å | 4 | 4.013 | 0.0008 | 0.0125 | 0.0621 | 3.984 to 4.042 | 0.0610 to 0.0631 |
| Mg–Mg from 4.50 Å | 4 | 4.505 | 0.0000 | 0.0091 | 0.0309 | 4.504 to 4.505 | 0.0308 to 0.0310 |
| Eu–Mg from 3.42 Å | 28 | 3.484 | 0.0025 | 0.0057 | 0.0208 | 3.415 to 3.536 | 0.0151 to 0.0264 |
| Eu–Mg from 3.78 Å | 4 | 3.780 | 0.0000 | 0.0070 | 0.0340 | 3.779 to 3.781 | 0.0336 to 0.0344 |
| Lu–Mg | 20 | 3.301 | 0.0016 | 0.0050 | 0.0165 | 3.253 to 3.350 | 0.0139 to 0.0190 |
| Eu–Eu | 94 | 3.999 | 0.0032 | 0.0038 | 0.0272 | 3.874 to 4.157 | 0.0230 to 0.0353 |
| Eu–Lu | 4 | 3.728 | 0.0000 | 0.0031 | 0.0206 | 3.727 to 3.730 | 0.0204 to 0.0208 |
| Lu–Lu | 24 | 3.426 | 0.0036 | 0.0023 | 0.0124 | 3.379 to 3.528 | 0.0108 to 0.0152 |

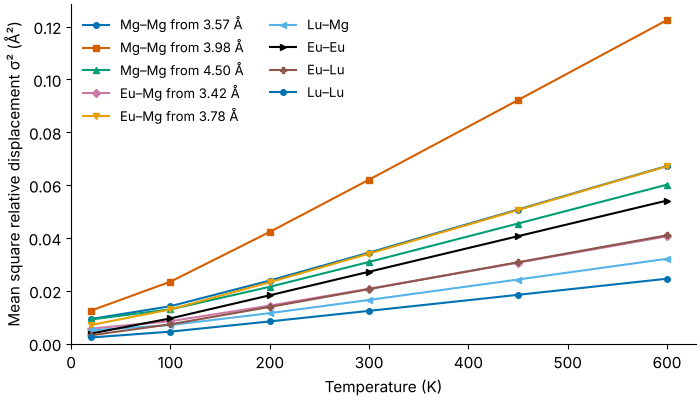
The mean σ² of each kind of near contact in F2. A stiff bond has a small value that rises slowly.

### Pair distribution

Every pair within 13.5 Å adds a Gaussian of variance σ² at its distance. With ρᵢⱼ(r) the pairs of two elements per Å and per atom, each counted from both of its atoms, ρ the atoms per Å³ and w an element's weight, G(r) = Σ wᵢ·wⱼ·ρᵢⱼ(r)/(⟨w⟩²·r) − 4πr·ρ. Here ρ = 1/37.123. For X-rays w is taken as the atomic number, and for neutrons it is the natural element's scattering length in pymatgen's table. At 300 K, in 1/Å²:

| r (Å) | X-rays | neutrons |
| --- | --- | --- |
| 1.20 | −0.41 | −0.41 |
| 1.30 | −0.44 | −0.44 |
| 1.40 | −0.47 | −0.47 |
| 1.50 | −0.51 | −0.51 |
| 1.60 | −0.54 | −0.54 |
| 1.70 | −0.58 | −0.58 |
| 1.80 | −0.61 | −0.61 |
| 1.90 | −0.64 | −0.64 |
| 2.00 | −0.68 | −0.68 |
| 2.10 | −0.71 | −0.71 |
| 2.20 | −0.74 | −0.74 |
| 2.30 | −0.78 | −0.78 |
| 2.40 | −0.81 | −0.81 |
| 2.50 | −0.85 | −0.85 |
| 2.60 | −0.88 | −0.88 |
| 2.70 | −0.91 | −0.91 |
| 2.80 | −0.95 | −0.95 |
| 2.90 | −0.98 | −0.97 |
| 3.00 | −0.98 | −0.92 |
| 3.10 | −0.85 | −0.61 |
| 3.20 | −0.23 | 0.28 |
| 3.30 | 1.14 | 1.64 |
| 3.40 | 2.03 | 2.39 |
| 3.50 | 1.38 | 1.78 |
| 3.60 | 0.54 | 0.90 |
| 3.70 | 0.67 | 0.76 |
| 3.80 | 1.81 | 1.53 |
| 3.90 | 3.17 | 2.55 |
| 4.00 | 3.54 | 2.82 |
| 4.10 | 2.52 | 1.93 |
| 4.20 | 0.88 | 0.55 |
| 4.30 | −0.39 | −0.51 |
| 4.40 | −0.97 | −0.99 |
| 4.50 | −1.07 | −1.08 |
| 4.60 | −1.08 | −1.06 |
| 4.70 | −1.16 | −1.07 |
| 4.80 | −1.23 | −1.07 |
| 4.90 | −1.21 | −1.06 |
| 5.00 | −1.17 | −1.10 |
| 5.10 | −1.16 | −1.18 |
| 5.20 | −1.11 | −1.20 |
| 5.30 | −0.94 | −1.07 |
| 5.40 | −0.56 | −0.72 |
| 5.50 | 0.01 | −0.18 |
| 5.60 | 0.57 | 0.38 |
| 5.70 | 0.86 | 0.70 |
| 5.80 | 0.70 | 0.62 |
| 5.90 | 0.21 | 0.24 |
| 6.00 | −0.27 | −0.18 |
| 6.10 | −0.66 | −0.49 |
| 6.20 | −0.95 | −0.60 |
| 6.30 | −0.95 | −0.39 |
| 6.40 | −0.52 | 0.15 |
| 6.50 | 0.17 | 0.78 |
| 6.60 | 0.85 | 1.27 |
| 6.70 | 1.57 | 1.68 |
| 6.80 | 2.28 | 2.03 |
| 6.90 | 2.59 | 2.09 |
| 7.00 | 2.23 | 1.69 |
| 7.10 | 1.37 | 0.97 |
| 7.20 | 0.42 | 0.25 |
| 7.30 | −0.38 | −0.34 |
| 7.40 | −1.05 | −0.86 |
| 7.50 | −1.59 | −1.30 |
| 7.60 | −1.84 | −1.55 |
| 7.70 | −1.70 | −1.49 |
| 7.80 | −1.19 | −1.10 |
| 7.90 | −0.46 | −0.49 |
| 8.00 | 0.09 | −0.01 |

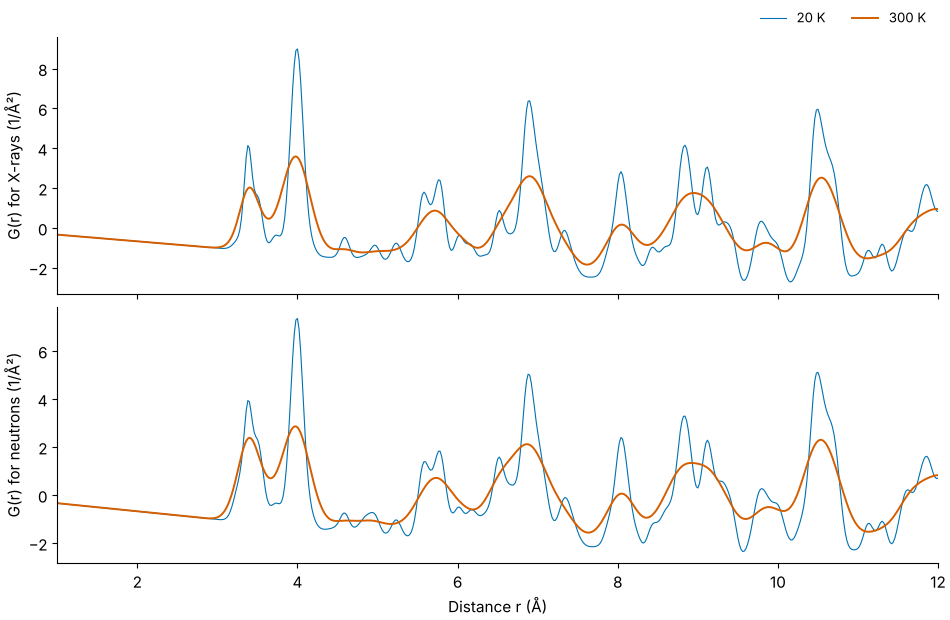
The reduced pair distribution function of F2 at 20 and 300 K, weighted for X-rays and for neutrons. The peaks' widths come from harmonic vibration alone, with no instrument's blur.

### Kinetic energies and isotopes

An atom's kinetic energy K is half of its share of every mode's energy, and its mean force constant is its mass times its mean square angular frequency. K exceeds the classical 3kT/2 by an amount that, when hot, goes as the force constant over the mass, so among one element's sites the stiffest draws the heavy isotopes most. Modes too soft to count elsewhere are given their classical energy here. For a nominal isotope one unit heavier than the element's mean mass m, whether or not it has one, ln β = (K/kT − 3/2)/(m + 1), to first order in the mass. For the first site below at 300 K that is (40.500/25.852 − 1.5)/(24.30 + 1) = 2.63×10⁻³. Between two phases at equilibrium the difference of their 1000 ln β is the vibrational part of the fractionation, per thousand. In the heaviest elements the nucleus's size matters more.

| Element | Atoms | Nearest neighbour (Å) | K at 20 K (meV) | K at 300 K | K at 600 K | Force constant (N/m) | 1000 ln β at 300 K | At 600 K |
| --- | --- | --- | --- | --- | --- | --- | --- | --- |
| Mg | 2 | 3.433 | 13.888 | 40.500 | 78.424 | 34 | 2.63 | 0.66 |
| Mg | 2 | 3.254 | 16.028 | 41.035 | 78.695 | 44 | 3.45 | 0.87 |
| Mg | 2 | 3.253 | 16.051 | 41.042 | 78.699 | 44 | 3.46 | 0.87 |
| Eu | 2 | 3.433 | 5.943 | 39.103 | 77.719 | 39 | 0.08 | 0.02 |
| Eu | 2 | 3.947 | 5.572 | 39.041 | 77.688 | 32 | 0.07 | 0.02 |
| Eu | 2 | 3.949 | 5.567 | 39.041 | 77.687 | 32 | 0.07 | 0.02 |
| Eu | 2 | 3.947 | 5.556 | 39.040 | 77.687 | 32 | 0.07 | 0.02 |
| Eu | 2 | 3.945 | 5.572 | 39.041 | 77.688 | 32 | 0.07 | 0.02 |
| Eu | 2 | 3.415 | 5.882 | 39.089 | 77.712 | 38 | 0.08 | 0.02 |
| Eu | 2 | 3.950 | 5.567 | 39.041 | 77.687 | 32 | 0.07 | 0.02 |
| Eu | 2 | 3.415 | 5.918 | 39.093 | 77.714 | 38 | 0.08 | 0.02 |
| Eu | 2 | 3.433 | 5.954 | 39.105 | 77.720 | 39 | 0.08 | 0.02 |
| Lu | 2 | 3.254 | 7.287 | 39.276 | 77.806 | 69 | 0.11 | 0.03 |
| Lu | 2 | 3.253 | 7.287 | 39.276 | 77.806 | 69 | 0.11 | 0.03 |
| Lu | 2 | 3.350 | 7.788 | 39.338 | 77.837 | 78 | 0.12 | 0.03 |

## Limits

The motion is harmonic, so the peaks are symmetric. These values have no error bar of their own. For these phonons DFT's structure of F2 was relaxed afresh in the learned potential, which changed it by 6.5% in volume and up to 0.14 Å in an atom's place. The phonons are those of the result, which can differ from the search's structure too. The potential has no spins, so magnetic order, its heat capacity and its coupling to the lattice are left out. Neutrons are strongly absorbed by natural Eu, and that absorption is left out.
